# Local structure and the atoms' vibrations: Ca9Ge4Kr5O27, polymorph S36

The nominal charges in Ca9Ge4Kr5O27 are Ca +2, Ge +4, Kr +4 and O -2.

The phonons here are calculated in the learned interatomic potential that was used for the structure search.

Total scattering and X-ray absorption fine structure see distances between atoms, blurred by vibration. Neighbours tend to move together, so the blur is less than their separate motions would give. For two atoms joined by the unit vector d, the mean square relative displacement is σ² = d·U₁·d + d·U₂·d − 2⟨(d·u₁)(d·u₂)⟩, where U is an atom's own mean square displacement and the last term is summed over all the phonons with their phases.

## Polymorph S36

The phonons are the learned potential's, from a supercell of 2115 atoms and a mesh of 12×8×4 wave vectors. Distances are those of its static structure, with no thermal expansion.

### Near contacts

Each row is a set of contacts that symmetry makes equal, in the first shell of its two elements. Two elements are listed if their shortest distance is within 1.25 times the larger of their nearest-neighbour distances. A shell ends at the widest gap in their distances that begins within 1.35 times the shortest. σ² is in Å². The last column is the share of the two atoms' separate motion at 300 K that their moving together removes.

| Pair | Length (Å) | In the primitive cell | σ² at 20 K | σ² at 100 K | σ² at 200 K | σ² at 300 K | σ² at 450 K | σ² at 600 K | Correlation |
| --- | --- | --- | --- | --- | --- | --- | --- | --- | --- |
| O–O | 1.204 | 1 | 0.0013 | 0.0013 | 0.0013 | 0.0013 | 0.0013 | 0.0014 | 100% |
| O–O | 1.205 | 1 | 0.0013 | 0.0013 | 0.0013 | 0.0013 | 0.0013 | 0.0014 | 99% |
| O–O | 1.208 | 1 | 0.0013 | 0.0013 | 0.0013 | 0.0013 | 0.0013 | 0.0014 | 100% |
| O–O | 1.343 | 1 | 0.0023 | 0.0023 | 0.0024 | 0.0025 | 0.0028 | 0.0031 | 95% |
| O–O | 1.347 | 1 | 0.0023 | 0.0024 | 0.0024 | 0.0025 | 0.0028 | 0.0033 | 97% |
| O–O | 1.351 | 1 | 0.0019 | 0.0019 | 0.0019 | 0.0019 | 0.0020 | 0.0021 | 98% |
| Ca–O | 2.190 | 1 | 0.0029 | 0.0031 | 0.0035 | 0.0043 | 0.0056 | 0.0070 | 77% |
| Ca–O | 2.207 | 1 | 0.0033 | 0.0036 | 0.0044 | 0.0055 | 0.0074 | 0.0094 | 79% |
| Ca–O | 2.222 | 1 | 0.0033 | 0.0034 | 0.0039 | 0.0047 | 0.0061 | 0.0077 | 80% |
| Ca–O | 2.233 | 1 | 0.0034 | 0.0036 | 0.0043 | 0.0054 | 0.0072 | 0.0092 | 89% |
| Ca–O | 2.247 | 1 | 0.0041 | 0.0051 | 0.0070 | 0.0093 | 0.0130 | 0.0169 | 87% |
| Ca–O | 2.259 | 1 | 0.0035 | 0.0038 | 0.0046 | 0.0058 | 0.0078 | 0.0100 | 70% |
| Ca–O | 2.262 | 1 | 0.0038 | 0.0040 | 0.0048 | 0.0060 | 0.0082 | 0.0105 | 82% |
| Ca–O | 2.262 | 1 | 0.0036 | 0.0038 | 0.0046 | 0.0058 | 0.0078 | 0.0100 | 75% |
| Ca–O | 2.262 | 1 | 0.0035 | 0.0038 | 0.0046 | 0.0058 | 0.0078 | 0.0100 | 80% |
| Ca–O | 2.264 | 1 | 0.0036 | 0.0038 | 0.0045 | 0.0056 | 0.0075 | 0.0096 | 79% |
| Ca–O | 2.269 | 1 | 0.0039 | 0.0041 | 0.0050 | 0.0062 | 0.0085 | 0.0109 | 79% |
| Ca–O | 2.285 | 1 | 0.0039 | 0.0041 | 0.0049 | 0.0062 | 0.0084 | 0.0107 | 83% |
| Ca–O | 2.303 | 1 | 0.0039 | 0.0043 | 0.0056 | 0.0072 | 0.0100 | 0.0129 | 68% |
| Ca–O | 2.304 | 1 | 0.0042 | 0.0054 | 0.0076 | 0.0102 | 0.0145 | 0.0188 | 74% |
| Ca–O | 2.309 | 1 | 0.0040 | 0.0044 | 0.0055 | 0.0070 | 0.0096 | 0.0124 | 84% |
| Ca–O | 2.323 | 1 | 0.0042 | 0.0044 | 0.0053 | 0.0067 | 0.0092 | 0.0118 | 79% |
| Ca–O | 2.330 | 1 | 0.0041 | 0.0050 | 0.0072 | 0.0097 | 0.0137 | 0.0179 | 61% |
| Ca–O | 2.332 | 1 | 0.0044 | 0.0047 | 0.0059 | 0.0076 | 0.0105 | 0.0135 | 85% |
| Ca–O | 2.334 | 1 | 0.0044 | 0.0051 | 0.0069 | 0.0090 | 0.0126 | 0.0164 | 64% |
| Ca–O | 2.356 | 1 | 0.0044 | 0.0047 | 0.0060 | 0.0077 | 0.0106 | 0.0138 | 66% |
| Ca–O | 2.358 | 1 | 0.0043 | 0.0046 | 0.0058 | 0.0075 | 0.0104 | 0.0134 | 67% |
| Ca–O | 2.360 | 1 | 0.0040 | 0.0046 | 0.0063 | 0.0084 | 0.0117 | 0.0152 | 66% |
| Ca–O | 2.369 | 1 | 0.0040 | 0.0045 | 0.0061 | 0.0080 | 0.0111 | 0.0143 | 72% |
| Ca–O | 2.371 | 1 | 0.0046 | 0.0050 | 0.0064 | 0.0083 | 0.0115 | 0.0149 | 71% |
| Ca–O | 2.376 | 1 | 0.0046 | 0.0053 | 0.0069 | 0.0091 | 0.0128 | 0.0166 | 61% |
| Ca–O | 2.380 | 1 | 0.0051 | 0.0057 | 0.0076 | 0.0101 | 0.0142 | 0.0185 | 68% |
| Ca–O | 2.396 | 1 | 0.0048 | 0.0053 | 0.0068 | 0.0089 | 0.0125 | 0.0162 | 67% |
| Ca–O | 2.398 | 1 | 0.0050 | 0.0054 | 0.0070 | 0.0092 | 0.0128 | 0.0166 | 69% |
| Ca–O | 2.398 | 1 | 0.0050 | 0.0056 | 0.0076 | 0.0102 | 0.0144 | 0.0187 | 76% |
| Ca–O | 2.414 | 1 | 0.0053 | 0.0059 | 0.0079 | 0.0106 | 0.0149 | 0.0195 | 65% |
| Ca–O | 2.415 | 1 | 0.0053 | 0.0057 | 0.0074 | 0.0098 | 0.0138 | 0.0180 | 70% |
| Ca–O | 2.421 | 1 | 0.0048 | 0.0068 | 0.0105 | 0.0147 | 0.0212 | 0.0278 | 40% |
| Ca–O | 2.423 | 1 | 0.0054 | 0.0069 | 0.0101 | 0.0139 | 0.0200 | 0.0262 | 44% |
| Ca–O | 2.428 | 1 | 0.0046 | 0.0052 | 0.0070 | 0.0093 | 0.0131 | 0.0170 | 64% |
| Ca–O | 2.431 | 1 | 0.0056 | 0.0074 | 0.0111 | 0.0153 | 0.0221 | 0.0290 | 58% |
| Ca–O | 2.441 | 1 | 0.0058 | 0.0064 | 0.0086 | 0.0116 | 0.0165 | 0.0215 | 68% |
| Ca–O | 2.445 | 1 | 0.0054 | 0.0062 | 0.0084 | 0.0113 | 0.0160 | 0.0209 | 68% |
| Ca–O | 2.471 | 1 | 0.0060 | 0.0085 | 0.0134 | 0.0188 | 0.0273 | 0.0360 | 48% |
| Ca–O | 2.475 | 1 | 0.0056 | 0.0063 | 0.0087 | 0.0117 | 0.0166 | 0.0217 | 84% |
| Ca–O | 2.477 | 1 | 0.0062 | 0.0076 | 0.0112 | 0.0154 | 0.0222 | 0.0292 | 58% |
| Ca–O | 2.485 | 1 | 0.0070 | 0.0081 | 0.0119 | 0.0165 | 0.0238 | 0.0313 | 60% |
| Ca–O | 2.487 | 1 | 0.0063 | 0.0073 | 0.0106 | 0.0145 | 0.0209 | 0.0274 | 56% |
| Ca–O | 2.511 | 1 | 0.0079 | 0.0095 | 0.0144 | 0.0203 | 0.0295 | 0.0389 | 53% |
| Ca–O | 2.514 | 1 | 0.0060 | 0.0071 | 0.0104 | 0.0143 | 0.0205 | 0.0269 | 63% |
| Ca–O | 2.523 | 1 | 0.0068 | 0.0084 | 0.0126 | 0.0175 | 0.0254 | 0.0334 | 60% |
| Ca–O | 2.531 | 1 | 0.0067 | 0.0090 | 0.0141 | 0.0198 | 0.0288 | 0.0380 | 62% |
| Ca–O | 2.532 | 1 | 0.0070 | 0.0092 | 0.0141 | 0.0199 | 0.0288 | 0.0380 | 40% |
| Ca–O | 2.550 | 1 | 0.0064 | 0.0078 | 0.0115 | 0.0159 | 0.0230 | 0.0302 | 59% |
| Ca–O | 2.556 | 1 | 0.0070 | 0.0089 | 0.0136 | 0.0190 | 0.0276 | 0.0364 | 59% |
| Ca–O | 2.610 | 1 | 0.0072 | 0.0093 | 0.0144 | 0.0202 | 0.0294 | 0.0387 | 40% |
| Ca–O | 2.649 | 1 | 0.0096 | 0.0160 | 0.0276 | 0.0401 | 0.0592 | 0.0784 | 10% |
| Ca–O | 2.709 | 1 | 0.0095 | 0.0141 | 0.0239 | 0.0346 | 0.0510 | 0.0676 | 50% |
| Ca–O | 2.717 | 1 | 0.0087 | 0.0131 | 0.0219 | 0.0316 | 0.0464 | 0.0614 | 1% |
| Ca–O | 2.732 | 1 | 0.0077 | 0.0100 | 0.0156 | 0.0221 | 0.0322 | 0.0425 | 14% |
| Ca–O | 2.744 | 1 | 0.0096 | 0.0144 | 0.0245 | 0.0355 | 0.0523 | 0.0694 | 44% |
| Ca–O | 2.821 | 1 | 0.0185 | 0.0520 | 0.0995 | 0.1478 | 0.2207 | 0.2939 | −31% |
| Ca–O | 2.887 | 1 | 0.0104 | 0.0187 | 0.0330 | 0.0482 | 0.0713 | 0.0947 | −20% |
| Ca–O | 2.952 | 1 | 0.0048 | 0.0056 | 0.0081 | 0.0111 | 0.0158 | 0.0206 | 76% |
| Ge–O | 1.724 | 1 | 0.0016 | 0.0016 | 0.0017 | 0.0018 | 0.0021 | 0.0024 | 92% |
| Ge–O | 1.728 | 1 | 0.0016 | 0.0016 | 0.0017 | 0.0018 | 0.0020 | 0.0024 | 88% |
| Ge–O | 1.730 | 1 | 0.0016 | 0.0017 | 0.0017 | 0.0018 | 0.0020 | 0.0024 | 94% |
| Ge–O | 1.732 | 1 | 0.0017 | 0.0017 | 0.0017 | 0.0018 | 0.0020 | 0.0024 | 96% |
| Ge–O | 1.734 | 1 | 0.0017 | 0.0017 | 0.0017 | 0.0018 | 0.0021 | 0.0024 | 92% |
| Ge–O | 1.735 | 1 | 0.0017 | 0.0017 | 0.0017 | 0.0018 | 0.0021 | 0.0024 | 93% |
| Ge–O | 1.748 | 1 | 0.0017 | 0.0018 | 0.0018 | 0.0020 | 0.0023 | 0.0027 | 96% |
| Ge–O | 1.756 | 1 | 0.0018 | 0.0018 | 0.0018 | 0.0020 | 0.0023 | 0.0027 | 90% |
| Ge–O | 1.759 | 1 | 0.0018 | 0.0018 | 0.0019 | 0.0020 | 0.0024 | 0.0028 | 88% |
| Ge–O | 1.761 | 1 | 0.0018 | 0.0018 | 0.0018 | 0.0020 | 0.0023 | 0.0027 | 90% |
| Ge–O | 1.762 | 1 | 0.0018 | 0.0018 | 0.0018 | 0.0020 | 0.0023 | 0.0027 | 91% |
| Ge–O | 1.762 | 1 | 0.0018 | 0.0018 | 0.0018 | 0.0020 | 0.0023 | 0.0027 | 92% |
| Ge–O | 1.773 | 1 | 0.0018 | 0.0019 | 0.0019 | 0.0021 | 0.0025 | 0.0029 | 93% |
| Ge–O | 1.776 | 1 | 0.0019 | 0.0019 | 0.0020 | 0.0021 | 0.0025 | 0.0030 | 89% |
| Ge–O | 1.782 | 1 | 0.0019 | 0.0019 | 0.0020 | 0.0022 | 0.0026 | 0.0031 | 89% |
| Ge–O | 1.791 | 1 | 0.0019 | 0.0020 | 0.0020 | 0.0022 | 0.0026 | 0.0032 | 95% |
| Kr–O | 3.231 | 1 | 0.0108 | 0.0258 | 0.0484 | 0.0716 | 0.1067 | 0.1419 | 63% |
| Kr–O | 3.310 | 1 | 0.0094 | 0.0185 | 0.0337 | 0.0495 | 0.0735 | 0.0977 | 40% |
| Kr–O | 3.355 | 1 | 0.0090 | 0.0219 | 0.0405 | 0.0597 | 0.0888 | 0.1181 | 30% |
| Kr–O | 3.416 | 1 | 0.0157 | 0.0431 | 0.0831 | 0.1237 | 0.1849 | 0.2462 | 67% |
| Kr–O | 3.430 | 1 | 0.0183 | 0.0423 | 0.0803 | 0.1192 | 0.1779 | 0.2369 | 72% |
| Kr–O | 3.459 | 1 | 0.0104 | 0.0253 | 0.0471 | 0.0696 | 0.1036 | 0.1377 | 47% |
| Kr–O | 3.471 | 1 | 0.0146 | 0.0329 | 0.0616 | 0.0911 | 0.1359 | 0.1808 | 43% |
| Kr–O | 3.535 | 1 | 0.0150 | 0.0397 | 0.0755 | 0.1121 | 0.1673 | 0.2227 | 24% |
| Kr–O | 3.563 | 1 | 0.0118 | 0.0300 | 0.0564 | 0.0835 | 0.1245 | 0.1656 | 29% |
| Kr–O | 3.563 | 1 | 0.0241 | 0.0654 | 0.1265 | 0.1885 | 0.2819 | 0.3754 | 51% |
| Kr–O | 3.577 | 1 | 0.0216 | 0.0602 | 0.1160 | 0.1728 | 0.2583 | 0.3440 | 53% |
| Kr–O | 3.586 | 1 | 0.0229 | 0.0719 | 0.1405 | 0.2097 | 0.3139 | 0.4181 | 26% |
| Kr–O | 3.591 | 1 | 0.0253 | 0.0703 | 0.1362 | 0.2031 | 0.3038 | 0.4047 | 50% |
| Kr–O | 3.595 | 1 | 0.0210 | 0.0657 | 0.1281 | 0.1911 | 0.2860 | 0.3810 | 27% |
| Kr–O | 3.613 | 1 | 0.0270 | 0.0779 | 0.1514 | 0.2258 | 0.3379 | 0.4502 | 60% |
| Kr–O | 3.619 | 1 | 0.0139 | 0.0446 | 0.0863 | 0.1285 | 0.1921 | 0.2558 | 14% |
| Kr–O | 3.619 | 1 | 0.0257 | 0.0729 | 0.1414 | 0.2109 | 0.3155 | 0.4203 | 48% |
| Kr–O | 3.630 | 1 | 0.0282 | 0.0837 | 0.1629 | 0.2432 | 0.3639 | 0.4848 | 58% |
| Kr–O | 3.636 | 1 | 0.0094 | 0.0219 | 0.0404 | 0.0595 | 0.0885 | 0.1176 | 26% |
| Kr–O | 3.638 | 1 | 0.0261 | 0.0759 | 0.1476 | 0.2202 | 0.3295 | 0.4390 | 54% |
| Kr–O | 3.640 | 1 | 0.0133 | 0.0415 | 0.0798 | 0.1186 | 0.1771 | 0.2357 | 19% |
| Kr–O | 3.658 | 1 | 0.0229 | 0.0623 | 0.1203 | 0.1793 | 0.2681 | 0.3571 | 40% |
| Kr–O | 3.682 | 1 | 0.0284 | 0.0875 | 0.1706 | 0.2547 | 0.3812 | 0.5079 | 45% |
| Kr–O | 3.713 | 1 | 0.0358 | 0.1218 | 0.2393 | 0.3578 | 0.5359 | 0.7142 | 51% |
| Kr–O | 3.746 | 1 | 0.0110 | 0.0294 | 0.0554 | 0.0820 | 0.1223 | 0.1626 | 27% |
| Kr–O | 3.763 | 1 | 0.0136 | 0.0419 | 0.0809 | 0.1204 | 0.1798 | 0.2394 | 26% |
| Kr–O | 3.811 | 1 | 0.0192 | 0.0658 | 0.1282 | 0.1912 | 0.2860 | 0.3809 | 6% |
| Kr–O | 3.825 | 1 | 0.0422 | 0.1508 | 0.2973 | 0.4447 | 0.6662 | 0.8879 | 22% |
| Kr–O | 3.835 | 1 | 0.0484 | 0.1854 | 0.3668 | 0.5490 | 0.8227 | 1.0965 | 3% |
| Kr–O | 3.860 | 1 | 0.0466 | 0.1734 | 0.3424 | 0.5125 | 0.7679 | 1.0235 | 24% |
| Kr–O | 3.872 | 1 | 0.0373 | 0.1273 | 0.2502 | 0.3741 | 0.5603 | 0.7467 | 28% |
| Kr–O | 3.878 | 1 | 0.0411 | 0.1601 | 0.3162 | 0.4731 | 0.7089 | 0.9448 | −2% |
| Kr–O | 3.897 | 1 | 0.0109 | 0.0332 | 0.0637 | 0.0946 | 0.1412 | 0.1879 | 12% |
| Kr–O | 3.928 | 1 | 0.0387 | 0.1377 | 0.2712 | 0.4057 | 0.6077 | 0.8099 | 28% |
| Kr–O | 4.016 | 1 | 0.0178 | 0.0592 | 0.1147 | 0.1709 | 0.2556 | 0.3404 | 6% |
| Kr–O | 4.073 | 1 | 0.0420 | 0.1553 | 0.3065 | 0.4585 | 0.6870 | 0.9156 | −1% |
| Kr–O | 4.168 | 1 | 0.0214 | 0.0746 | 0.1457 | 0.2175 | 0.3254 | 0.4335 | 24% |
| Kr–O | 4.171 | 1 | 0.0159 | 0.0486 | 0.0935 | 0.1391 | 0.2079 | 0.2768 | 7% |
| Ca–Kr | 3.401 | 1 | 0.0086 | 0.0232 | 0.0445 | 0.0661 | 0.0988 | 0.1315 | 28% |
| Ca–Kr | 3.461 | 1 | 0.0113 | 0.0377 | 0.0733 | 0.1094 | 0.1637 | 0.2181 | −1% |
| Ca–Kr | 3.721 | 1 | 0.0095 | 0.0284 | 0.0548 | 0.0816 | 0.1219 | 0.1624 | 15% |
| Ca–Kr | 3.889 | 1 | 0.0166 | 0.0642 | 0.1265 | 0.1892 | 0.2833 | 0.3776 | 7% |
| Ca–Kr | 4.183 | 1 | 0.0088 | 0.0267 | 0.0515 | 0.0767 | 0.1147 | 0.1527 | 5% |
| Ca–Kr | 4.196 | 1 | 0.0124 | 0.0427 | 0.0835 | 0.1246 | 0.1865 | 0.2485 | 9% |
| Kr–Kr | 3.700 | 1 | 0.0082 | 0.0227 | 0.0439 | 0.0655 | 0.0980 | 0.1305 | 61% |
| Kr–Kr | 3.782 | 1 | 0.0101 | 0.0313 | 0.0612 | 0.0914 | 0.1368 | 0.1823 | 66% |
| Kr–Kr | 3.791 | 1 | 0.0106 | 0.0337 | 0.0660 | 0.0986 | 0.1476 | 0.1967 | 68% |
| Kr–Kr | 3.826 | 1 | 0.0118 | 0.0393 | 0.0771 | 0.1152 | 0.1726 | 0.2300 | 73% |
| Kr–Kr | 3.865 | 1 | 0.0131 | 0.0459 | 0.0904 | 0.1353 | 0.2026 | 0.2700 | 57% |
| Kr–Kr | 3.903 | 1 | 0.0117 | 0.0383 | 0.0752 | 0.1124 | 0.1684 | 0.2244 | 39% |
| Kr–Kr | 3.956 | 1 | 0.0205 | 0.0823 | 0.1631 | 0.2443 | 0.3662 | 0.4881 | 44% |
| Kr–Kr | 4.112 | 1 | 0.0245 | 0.1016 | 0.2017 | 0.3022 | 0.4530 | 0.6038 | 31% |
| Kr–Kr | 4.120 | 1 | 0.0213 | 0.0854 | 0.1693 | 0.2536 | 0.3802 | 0.5068 | 29% |
| Kr–Kr | 4.323 | 1 | 0.0679 | 0.3179 | 0.6344 | 0.9512 | 1.4265 | 1.9019 | −6% |
| Kr–Kr | 4.337 | 1 | 0.0482 | 0.2192 | 0.4370 | 0.6550 | 0.9823 | 1.3096 | 0% |
| Kr–Kr | 4.383 | 1 | 0.0361 | 0.1587 | 0.3160 | 0.4736 | 0.7102 | 0.9468 | −2% |
| Kr–Kr | 4.480 | 1 | 0.0520 | 0.2381 | 0.4748 | 0.7118 | 1.0674 | 1.4231 | −7% |
| Kr–Kr | 4.502 | 1 | 0.0484 | 0.2201 | 0.4388 | 0.6578 | 0.9865 | 1.3152 | −7% |

Where a shell is narrow, a measurement sees its thermal σ² and the static variance of its lengths added together. By kind, and split at any gap of over 0.2 Å, these are:

| Pair | Contacts in the primitive cell | Mean length (Å) | Static variance (Å²) | Thermal σ² at 20 K (Å²) | At 300 K | Range of lengths (Å) | Range of σ² at 300 K |
| --- | --- | --- | --- | --- | --- | --- | --- |
| O–O | 6 | 1.276 | 0.0050 | 0.0017 | 0.0018 | 1.204 to 1.351 | 0.0013 to 0.0025 |
| Ca–O | 58 | 2.436 | 0.0289 | 0.0056 | 0.0156 | 2.190 to 2.952 | 0.0043 to 0.1478 |
| Ge–O | 16 | 1.753 | 0.0004 | 0.0018 | 0.0020 | 1.724 to 1.791 | 0.0018 to 0.0022 |
| Kr–O | 38 | 3.684 | 0.0476 | 0.0228 | 0.2099 | 3.231 to 4.171 | 0.0495 to 0.5490 |
| Ca–Kr from 3.40 Å | 2 | 3.431 | 0.0009 | 0.0099 | 0.0878 | 3.401 to 3.461 | 0.0661 to 0.1094 |
| Ca–Kr from 3.72 Å | 2 | 3.805 | 0.0071 | 0.0131 | 0.1354 | 3.721 to 3.889 | 0.0816 to 0.1892 |
| Ca–Kr from 4.18 Å | 2 | 4.189 | 0.0000 | 0.0106 | 0.1007 | 4.183 to 4.196 | 0.0767 to 0.1246 |
| Kr–Kr from 3.70 Å | 9 | 3.895 | 0.0188 | 0.0147 | 0.1576 | 3.700 to 4.120 | 0.0655 to 0.3022 |
| Kr–Kr from 4.32 Å | 5 | 4.405 | 0.0054 | 0.0505 | 0.6899 | 4.323 to 4.502 | 0.4736 to 0.9512 |

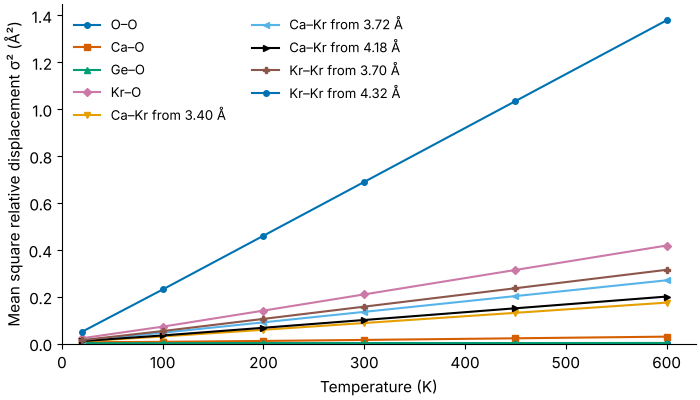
The mean σ² of each kind of near contact in S36. A stiff bond has a small value that rises slowly.

### Pair distribution

Every pair within 13.5 Å adds a Gaussian of variance σ² at its distance. With ρᵢⱼ(r) the pairs of two elements per Å and per atom, each counted from both of its atoms, ρ the atoms per Å³ and w an element's weight, G(r) = Σ wᵢ·wⱼ·ρᵢⱼ(r)/(⟨w⟩²·r) − 4πr·ρ. Here ρ = 1/18.976. For X-rays w is taken as the atomic number, and for neutrons it is the natural element's scattering length in pymatgen's table. At 300 K, in 1/Å²:

| r (Å) | X-rays | neutrons |
| --- | --- | --- |
| 1.20 | −0.48 | 0.33 |
| 1.30 | −0.71 | −0.34 |
| 1.40 | −0.81 | −0.52 |
| 1.50 | −0.99 | −0.99 |
| 1.60 | −1.04 | −1.03 |
| 1.70 | 0.91 | 1.43 |
| 1.80 | 0.89 | 1.42 |
| 1.90 | −1.20 | −1.19 |
| 2.00 | −1.30 | −1.29 |
| 2.10 | −1.16 | −1.11 |
| 2.20 | −0.37 | −0.12 |
| 2.30 | 0.23 | 0.54 |
| 2.40 | 0.04 | 0.31 |
| 2.50 | −0.52 | −0.32 |
| 2.60 | −0.98 | −0.74 |
| 2.70 | −1.08 | −0.37 |
| 2.80 | −0.99 | 0.09 |
| 2.90 | −0.44 | 0.41 |
| 3.00 | 0.60 | 0.78 |
| 3.10 | 0.65 | 0.51 |
| 3.20 | 0.28 | 0.33 |
| 3.30 | 0.34 | 0.34 |
| 3.40 | 0.71 | 0.36 |
| 3.50 | 1.04 | 0.37 |
| 3.60 | 1.27 | 0.38 |
| 3.70 | 1.27 | 0.36 |
| 3.80 | 0.96 | 0.31 |
| 3.90 | 0.62 | 0.32 |
| 4.00 | 0.65 | 0.51 |
| 4.10 | 0.67 | 0.60 |
| 4.20 | 0.54 | 0.55 |
| 4.30 | 0.37 | 0.44 |
| 4.40 | 0.28 | 0.47 |
| 4.50 | 0.20 | 0.51 |
| 4.60 | 0.02 | 0.31 |
| 4.70 | −0.07 | 0.08 |
| 4.80 | −0.08 | −0.01 |
| 4.90 | −0.24 | −0.08 |
| 5.00 | −0.60 | −0.20 |
| 5.10 | −0.97 | −0.42 |
| 5.20 | −1.01 | −0.53 |
| 5.30 | −0.69 | −0.36 |
| 5.40 | −0.17 | 0.06 |
| 5.50 | 0.27 | 0.49 |
| 5.60 | 0.42 | 0.71 |
| 5.70 | 0.64 | 0.88 |
| 5.80 | 0.76 | 0.87 |
| 5.90 | 0.43 | 0.48 |
| 6.00 | 0.18 | 0.12 |
| 6.10 | −0.06 | −0.12 |
| 6.20 | −0.20 | −0.24 |
| 6.30 | 0.04 | −0.15 |
| 6.40 | 0.42 | 0.03 |
| 6.50 | 0.55 | 0.15 |
| 6.60 | 0.49 | 0.20 |
| 6.70 | 0.34 | 0.14 |
| 6.80 | 0.23 | 0.07 |
| 6.90 | 0.19 | 0.07 |
| 7.00 | 0.13 | 0.06 |
| 7.10 | 0.06 | 0.06 |
| 7.20 | 0.04 | 0.10 |
| 7.30 | 0.09 | 0.15 |
| 7.40 | 0.20 | 0.23 |
| 7.50 | 0.19 | 0.26 |
| 7.60 | −0.03 | 0.14 |
| 7.70 | −0.24 | −0.01 |
| 7.80 | −0.32 | −0.09 |
| 7.90 | −0.31 | −0.13 |
| 8.00 | −0.25 | −0.12 |

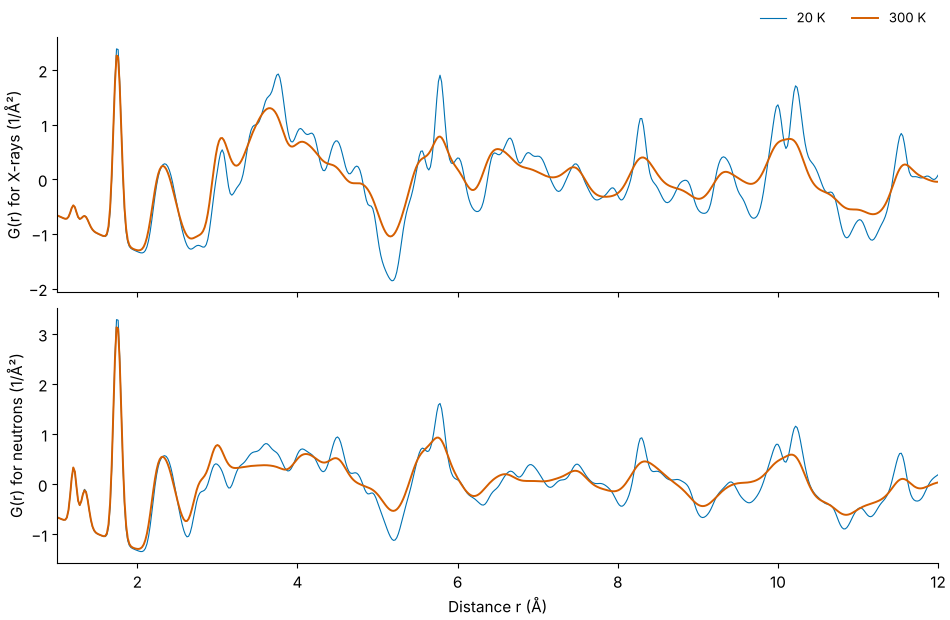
The reduced pair distribution function of S36 at 20 and 300 K, weighted for X-rays and for neutrons. The peaks' widths come from harmonic vibration alone, with no instrument's blur.

### Kinetic energies and isotopes

An atom's kinetic energy K is half of its share of every mode's energy, and its mean force constant is its mass times its mean square angular frequency. K exceeds the classical 3kT/2 by an amount that, when hot, goes as the force constant over the mass, so among one element's sites the stiffest draws the heavy isotopes most. Modes too soft to count elsewhere are given their classical energy here. For a nominal isotope one unit heavier than the element's mean mass m, whether or not it has one, ln β = (K/kT − 3/2)/(m + 1), to first order in the mass. For the first site below at 300 K that is (60.217/25.852 − 1.5)/(16.00 + 1) = 48.78×10⁻³. Between two phases at equilibrium the difference of their 1000 ln β is the vibrational part of the fractionation, per thousand. In the heaviest elements the nucleus's size matters more.

| Element | Atoms | Nearest neighbour (Å) | K at 20 K (meV) | K at 300 K | K at 600 K | Force constant (N/m) | 1000 ln β at 300 K | At 600 K |
| --- | --- | --- | --- | --- | --- | --- | --- | --- |
| O | 1 | 1.343 | 42.783 | 60.217 | 90.398 | 353 | 48.78 | 14.61 |
| O | 1 | 1.791 | 36.919 | 52.207 | 84.909 | 193 | 30.56 | 8.37 |
| O | 1 | 1.762 | 41.831 | 54.786 | 86.373 | 232 | 36.43 | 10.03 |
| O | 1 | 1.773 | 37.345 | 52.713 | 85.243 | 203 | 31.71 | 8.75 |
| O | 1 | 1.762 | 42.613 | 55.691 | 86.945 | 248 | 38.49 | 10.68 |
| O | 1 | 1.748 | 39.134 | 54.039 | 86.029 | 224 | 34.73 | 9.64 |
| O | 1 | 1.204 | 30.778 | 57.628 | 90.801 | 410 | 42.89 | 15.07 |
| O | 1 | 1.208 | 28.747 | 57.115 | 90.439 | 398 | 41.73 | 14.66 |
| O | 1 | 1.732 | 44.823 | 56.922 | 87.654 | 267 | 41.29 | 11.49 |
| O | 1 | 1.351 | 31.651 | 52.351 | 85.853 | 232 | 30.89 | 9.44 |
| O | 1 | 1.756 | 40.980 | 54.406 | 86.185 | 228 | 35.56 | 9.82 |
| O | 1 | 1.724 | 41.483 | 56.403 | 87.513 | 266 | 40.11 | 11.33 |
| O | 1 | 1.351 | 30.464 | 51.948 | 85.642 | 226 | 29.97 | 9.20 |
| O | 1 | 1.759 | 40.554 | 53.962 | 85.897 | 220 | 34.55 | 9.49 |
| O | 1 | 1.735 | 40.949 | 54.616 | 86.333 | 232 | 36.04 | 9.99 |
| O | 1 | 1.205 | 31.488 | 57.678 | 90.796 | 409 | 43.01 | 15.06 |
| O | 1 | 1.347 | 33.327 | 52.365 | 85.435 | 213 | 30.92 | 8.96 |
| O | 1 | 1.734 | 40.903 | 54.710 | 86.408 | 234 | 36.25 | 10.07 |
| O | 1 | 1.205 | 29.605 | 57.355 | 90.624 | 405 | 42.27 | 14.87 |
| O | 1 | 1.204 | 30.003 | 57.526 | 90.756 | 409 | 42.66 | 15.02 |
| O | 1 | 1.343 | 33.936 | 52.663 | 85.617 | 218 | 31.60 | 9.17 |
| O | 1 | 1.776 | 41.096 | 54.351 | 86.091 | 224 | 35.44 | 9.71 |
| O | 1 | 1.728 | 42.235 | 56.018 | 87.237 | 257 | 39.23 | 11.02 |
| O | 1 | 1.782 | 39.077 | 53.325 | 85.541 | 210 | 33.10 | 9.08 |
| O | 1 | 1.730 | 43.252 | 56.208 | 87.294 | 258 | 39.66 | 11.08 |
| O | 1 | 1.761 | 40.875 | 54.307 | 86.103 | 225 | 35.34 | 9.72 |
| O | 1 | 1.208 | 28.485 | 57.088 | 90.424 | 398 | 41.67 | 14.64 |
| Ca | 1 | 2.334 | 21.155 | 43.007 | 79.726 | 139 | 3.98 | 1.02 |
| Ca | 1 | 2.259 | 22.132 | 43.635 | 80.064 | 161 | 4.57 | 1.18 |
| Ca | 1 | 2.304 | 22.174 | 43.417 | 79.941 | 153 | 4.37 | 1.12 |
| Ca | 1 | 2.269 | 19.391 | 42.434 | 79.429 | 120 | 3.44 | 0.88 |
| Ca | 1 | 2.190 | 22.723 | 43.986 | 80.257 | 174 | 4.90 | 1.27 |
| Ca | 1 | 2.222 | 19.517 | 42.801 | 79.639 | 134 | 3.79 | 0.98 |
| Ca | 1 | 2.262 | 20.038 | 42.760 | 79.602 | 131 | 3.75 | 0.96 |
| Ca | 1 | 2.207 | 20.906 | 43.164 | 79.819 | 145 | 4.13 | 1.07 |
| Ca | 1 | 2.262 | 18.856 | 42.449 | 79.444 | 121 | 3.46 | 0.89 |
| Ge | 1 | 1.724 | 28.813 | 48.726 | 83.070 | 662 | 5.23 | 1.45 |
| Ge | 1 | 1.728 | 28.825 | 48.702 | 83.051 | 659 | 5.21 | 1.44 |
| Ge | 1 | 1.735 | 27.891 | 48.043 | 82.637 | 607 | 4.87 | 1.33 |
| Ge | 1 | 1.734 | 28.113 | 48.147 | 82.700 | 615 | 4.92 | 1.35 |
| Kr | 1 | 3.231 | 4.619 | 38.949 | 77.642 | 11 | 0.08 | 0.02 |
| Kr | 1 | 3.401 | 4.294 | 38.916 | 77.625 | 9 | 0.06 | 0.02 |
| Kr | 1 | 3.416 | 3.835 | 38.878 | 77.606 | 7 | 0.05 | 0.01 |
| Kr | 1 | 3.430 | 3.447 | 38.845 | 77.590 | 4 | 0.03 | 0.01 |
| Kr | 1 | 3.577 | 3.338 | 38.834 | 77.584 | 4 | 0.03 | 0.01 |

## Limits

As a test, six supercells were drawn from the harmonic phonons' own distribution of displacements, with zero-point motion. This is the rms force that the harmonic constants miss in them, as a share of the whole, at the first of 100, 300 and 600 K where it passes 40%. The test's supercell is smaller than the phonons', and has harmonic constants of its own. A large share need not shift an element's mean frequency much.

| T (K) | All atoms of S36 | O | Ca | Ge | Kr |
| --- | --- | --- | --- | --- | --- |
| 100 | 83% | 88% | 23% | 19% | 65% |

The motion is harmonic, so the peaks are symmetric. These values have no error bar of their own. For these phonons DFT's structure of S36 was relaxed afresh in the learned potential, which changed it by 5.8% in volume and up to 1.55 Å in an atom's place. The phonons are those of the result, which can differ from the search's structure too. With the force constants interpolated between the supercell's own wave vectors, S36 has imaginary modes down to 0.22i THz, which are left out of any sum that meets them. At q = (1/2, 1/2, 0) in the conventional cell's reciprocal axes, interpolation gives 0.21i THz, and a supercell that holds that wave vector gives 0.07i THz. That is too slight to show an instability. The potential has no spins, so magnetic order, its heat capacity and its coupling to the lattice are left out. In S36 83% of the rms force at 100 K isn't harmonic, so its values at that temperature and above are rough. No separate long-range electric term is added to the phonons, so the splitting of longitudinal from transverse optical modes is missing at Γ and rough near it. The Kr–O shell has no clear end, as the next distance after 4.171 Å is 4.317 Å. A shell ends at the widest gap in its distances that begins within 1.35 times the shortest. For loose contacts a small change of structure can move that end far, so their counts and means can't be compared between polymorphs. The Kr–O contacts stop at 4.171 Å, and the next is at 4.317 Å. The Kr–Kr contacts stop at 4.502 Å, and the next is at 5.416 Å.


Relaxed in the learned potential, S36 has the same structure as S5, with no atom over 0.01 Å from its counterpart. So these values
  are that one structure's, and can't tell those polymorphs apart.